# Thermoelectric transport: Sr3Sn2Mo7O28, polymorph F1

The bands are VASP's, in r²SCAN, with a Hubbard U where the polymorph has one.

The nominal charges in Sr3Sn2Mo7O28 are Sr +2, Sn +4, Mo +6 and O -2.

## Thermoelectric transport in Sr3Sn2Mo7O28 (F1)

The values are those of one ordering, F1-1, which stands for 83% of the polymorph at 300 K. The other orderings are left out, and so is the scattering by disorder. The bands, and any rates of scattering, are those of the calculation of the carriers.

### From the bands alone

The Seebeck coefficient S is the mean entropy that a carrier takes with it, over its charge. It depends on how the time between collisions changes with energy, and not on its size, so with few carriers, all of one kind, the bands nearly settle it. Rigid bands are filled to each doping. Two simple models show how much it hangs on the scattering: one time for all carriers, and a rate in proportion to the density of states, as sound waves give. σ/τ is the conductivity for each second of that one time. A mean S is tr(σS)/tr σ, in which each direction counts by its conductivity, so off-diagonal terms can put it outside the three entries shown. The second model's rate can turn the sign of S, which is that model's doing and no prediction. Where heat excites about as many carriers as the doping gives, electrons and holes cancel in S, which then hangs on the gap and on the ratio of their times.

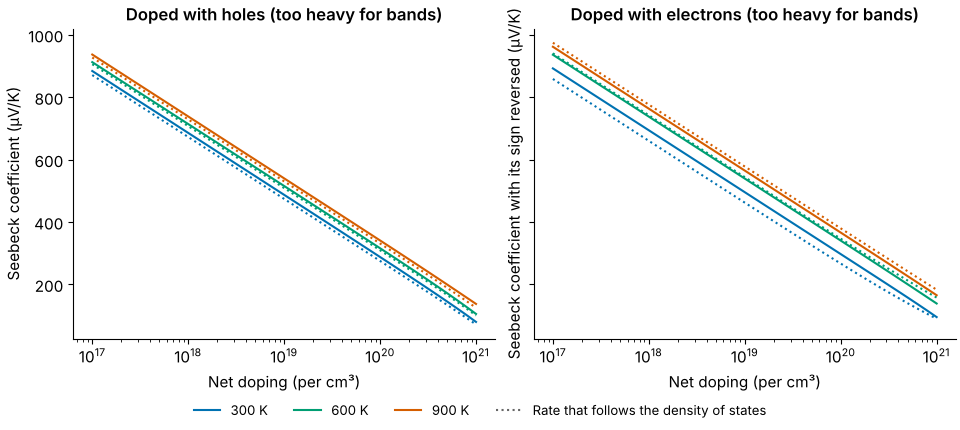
The Seebeck coefficient of Sr3Sn2Mo7O28 (F1) from its bands alone, for grains side by side. Solid lines give every carrier the same time between collisions, and dotted ones a rate of scattering in proportion to the density of states. Where the carriers are too heavy for bands, the values are only formal.

With holes, which are too heavy for band transport, so that these are formal values, BoltzTraP2's sums give the following, with S in μV/K:

| T (K) | Net doping per cm³ | Fermi level into the band (eV) | S xx | S yy | S zz | Mean S | Mean S in the second model | σ/τ (S/(m s)) |
| --- | --- | --- | --- | --- | --- | --- | --- | --- |
| 300 | 10¹⁷ | −0.220 | +873 | +888 | +913 | +884 | +871 | 3.85×10¹⁴ |
| 300 | 3×10¹⁷ | −0.191 | +779 | +793 | +819 | +790 | +776 | 1.15×10¹⁵ |
| 300 | 10¹⁸ | −0.160 | +675 | +690 | +715 | +686 | +673 | 3.85×10¹⁵ |
| 300 | 3×10¹⁸ | −0.132 | +580 | +595 | +620 | +591 | +578 | 1.15×10¹⁶ |
| 300 | 10¹⁹ | −0.101 | +476 | +491 | +517 | +487 | +474 | 3.84×10¹⁶ |
| 300 | 3×10¹⁹ | −0.072 | +381 | +396 | +422 | +392 | +379 | 1.15×10¹⁷ |
| 300 | 10²⁰ | −0.039 | +276 | +292 | +320 | +288 | +275 | 3.78×10¹⁷ |
| 300 | 3×10²⁰ | −0.005 | +178 | +195 | +229 | +191 | +179 | 1.09×10¹⁸ |
| 300 | 10²¹ | +0.044 | +62 | +84 | +134 | +80 | +72 | 3.07×10¹⁸ |
| 600 | 10¹⁷ | −0.479 | +902 | +914 | +977 | +913 | +906 | 2.59×10¹⁴ |
| 600 | 3×10¹⁷ | −0.422 | +807 | +819 | +883 | +818 | +811 | 7.78×10¹⁴ |
| 600 | 10¹⁸ | −0.360 | +704 | +715 | +779 | +714 | +707 | 2.59×10¹⁵ |
| 600 | 3×10¹⁸ | −0.303 | +609 | +620 | +684 | +619 | +613 | 7.78×10¹⁵ |
| 600 | 10¹⁹ | −0.241 | +505 | +517 | +581 | +516 | +509 | 2.59×10¹⁶ |
| 600 | 3×10¹⁹ | −0.184 | +410 | +422 | +486 | +421 | +414 | 7.73×10¹⁶ |
| 600 | 10²⁰ | −0.120 | +305 | +317 | +382 | +316 | +309 | 2.54×10¹⁷ |
| 600 | 3×10²⁰ | −0.058 | +208 | +219 | +288 | +219 | +213 | 7.28×10¹⁷ |
| 600 | 10²¹ | +0.021 | +95 | +105 | +185 | +105 | +100 | 2.02×10¹⁸ |
| 900 | 10¹⁷ | −0.754 | +930 | +934 | +1025 | +937 | +927 | 1.82×10¹⁴ |
| 900 | 3×10¹⁷ | −0.668 | +836 | +839 | +930 | +842 | +833 | 5.45×10¹⁴ |
| 900 | 10¹⁸ | −0.575 | +732 | +735 | +826 | +739 | +729 | 1.82×10¹⁵ |
| 900 | 3×10¹⁸ | −0.490 | +637 | +641 | +732 | +644 | +634 | 5.45×10¹⁵ |
| 900 | 10¹⁹ | −0.396 | +533 | +537 | +628 | +540 | +530 | 1.81×10¹⁶ |
| 900 | 3×10¹⁹ | −0.311 | +439 | +442 | +533 | +445 | +436 | 5.42×10¹⁶ |
| 900 | 10²⁰ | −0.216 | +334 | +338 | +430 | +341 | +331 | 1.78×10¹⁷ |
| 900 | 3×10²⁰ | −0.126 | +239 | +241 | +336 | +245 | +235 | 5.11×10¹⁷ |
| 900 | 10²¹ | −0.017 | +133 | +131 | +235 | +138 | +125 | 1.45×10¹⁸ |

With four different tenths of the k-points left out of the fit, the mean S at 300 K and 10¹⁹ holes per cm³ is +487.3, +487.2, +487.2 and +487.2.

With electrons, which are too heavy for band transport, so that these are formal values, BoltzTraP2's sums give the following, with S in μV/K:

| T (K) | Net doping per cm³ | Fermi level into the band (eV) | S xx | S yy | S zz | Mean S | Mean S in the second model | σ/τ (S/(m s)) |
| --- | --- | --- | --- | --- | --- | --- | --- | --- |
| 300 | 10¹⁷ | −0.217 | −901 | −898 | −852 | −893 | −859 | 5.84×10¹⁴ |
| 300 | 3×10¹⁷ | −0.189 | −806 | −803 | −757 | −798 | −764 | 1.75×10¹⁵ |
| 300 | 10¹⁸ | −0.157 | −703 | −700 | −653 | −694 | −660 | 5.84×10¹⁵ |
| 300 | 3×10¹⁸ | −0.129 | −608 | −605 | −559 | −599 | −566 | 1.75×10¹⁶ |
| 300 | 10¹⁹ | −0.098 | −504 | −501 | −455 | −496 | −462 | 5.83×10¹⁶ |
| 300 | 3×10¹⁹ | −0.069 | −409 | −407 | −360 | −401 | −368 | 1.74×10¹⁷ |
| 300 | 10²⁰ | −0.037 | −305 | −303 | −257 | −297 | −267 | 5.70×10¹⁷ |
| 300 | 3×10²⁰ | −0.004 | −209 | −208 | −163 | −202 | −178 | 1.62×10¹⁸ |
| 300 | 10²¹ | +0.040 | −98 | −101 | −61 | −95 | −90 | 4.48×10¹⁸ |
| 600 | 10¹⁷ | −0.483 | −931 | −946 | −901 | −936 | −941 | 3.73×10¹⁴ |
| 600 | 3×10¹⁷ | −0.426 | −836 | −851 | −807 | −842 | −846 | 1.12×10¹⁵ |
| 600 | 10¹⁸ | −0.364 | −733 | −748 | −703 | −738 | −742 | 3.73×10¹⁵ |
| 600 | 3×10¹⁸ | −0.307 | −638 | −653 | −608 | −643 | −648 | 1.12×10¹⁶ |
| 600 | 10¹⁹ | −0.245 | −534 | −549 | −504 | −539 | −544 | 3.72×10¹⁶ |
| 600 | 3×10¹⁹ | −0.188 | −439 | −454 | −409 | −445 | −450 | 1.11×10¹⁷ |
| 600 | 10²⁰ | −0.124 | −335 | −350 | −305 | −341 | −347 | 3.66×10¹⁷ |
| 600 | 3×10²⁰ | −0.064 | −238 | −255 | −209 | −245 | −254 | 1.05×10¹⁸ |
| 600 | 10²¹ | +0.012 | −128 | −151 | −101 | −139 | −158 | 3.05×10¹⁸ |
| 900 | 10¹⁷ | −0.761 | −951 | −973 | −930 | −962 | −975 | 2.78×10¹⁴ |
| 900 | 3×10¹⁷ | −0.676 | −856 | −878 | −836 | −867 | −880 | 8.33×10¹⁴ |
| 900 | 10¹⁸ | −0.583 | −753 | −774 | −732 | −763 | −776 | 2.78×10¹⁵ |
| 900 | 3×10¹⁸ | −0.497 | −658 | −680 | −637 | −669 | −682 | 8.33×10¹⁵ |
| 900 | 10¹⁹ | −0.404 | −554 | −576 | −533 | −565 | −578 | 2.77×10¹⁶ |
| 900 | 3×10¹⁹ | −0.318 | −459 | −481 | −439 | −470 | −483 | 8.29×10¹⁶ |
| 900 | 10²⁰ | −0.224 | −355 | −377 | −334 | −366 | −380 | 2.74×10¹⁷ |
| 900 | 3×10²⁰ | −0.135 | −259 | −282 | −239 | −271 | −286 | 7.96×10¹⁷ |
| 900 | 10²¹ | −0.027 | −151 | −177 | −132 | −165 | −183 | 2.38×10¹⁸ |

With four different tenths of the k-points left out of the fit, the mean S at 300 K and 10¹⁹ electrons per cm³ is −495.5, −494.9, −494.5 and −494.4.

### Limits

The error bar on a Seebeck coefficient from the bands alone is its largest change when a tenth of the k-points is left out of the fit. That covers the sampling alone, and not the functional or the model. Spin–orbit coupling is left out of F1-1, though heavy elements make up much of a band edge in the run that relaxed the cell, so that side's mass is uncertain. No power factor is given for holes. The holes' conductivity mass is over 3 electron masses, so they would go only about an atomic spacing between collisions, and band transport doesn't describe them. No power factor is given for electrons. The electrons' conductivity mass is over 3 electron masses, so they would go only about an atomic spacing between collisions, and band transport doesn't describe them. The holes are so heavy that they may hop, and the Seebeck coefficient of a band then doesn't apply. The electrons are so heavy that they may hop, and the Seebeck coefficient of a band then doesn't apply. The bands are taken as rigid, and as they are at 0 K. Whether the crystal can be doped so far, or survives these temperatures, isn't decided here.
